# Fermi surface and conduction: Sr3Y13Al4, polymorph F1

The bands are VASP's, in r²SCAN, with a Hubbard U where the polymorph has one.

Sr3Y13Al4 is treated as an alloy, with no charges.

## Fermi surface and conduction of Sr3Y13Al4 (F1)

The values are those of state F1-1, which stands for 95% of the polymorph at 300 K. The other orderings are left out.

The cell, in Å, is the one relaxed in r²SCAN+rVV10, with 20 atoms. Tensors are in its Cartesian frame.

```
    0.0000    -3.8238     0.0000
   -6.2639     1.9119     0.0096
    2.7547     0.0000   -26.5143
```

The density was found in r²SCAN without spin polarisation or U, in VASP, with plane waves to 500 eV on a 9×9×2 mesh. The levels were then calculated on an 18×18×4 mesh, at 353 distinct points, and BoltzTraP2's Fourier series carried them to a 135×77×21 one. All that took 2523 s on 16 CPUs (AMD EPYC). These are the levels of the 8 bands that come nearest to the Fermi level, in eV from VASP's value of it, at the 120 points where one is nearest.

| k | Band 89 | Band 90 | Band 91 | Band 92 | Band 93 | Band 94 | Band 95 | Band 96 |
| --- | --- | --- | --- | --- | --- | --- | --- | --- |
| (0.056, 0, 0) | 0.000 | 0.020 | 0.068 | 0.106 | 0.172 | 0.363 | 0.423 | 0.599 |
| (0.389, 0.111, 0) | −0.587 | −0.452 | −0.329 | −0.249 | −0.079 | 0.000 | 0.099 | 0.191 |
| (0.333, 0.167, 0.25) | −0.544 | −0.420 | −0.253 | −0.239 | −0.076 | −0.059 | 0.000 | 0.040 |
| (0.222, −0.278, 0.25) | −0.446 | −0.396 | −0.334 | −0.215 | −0.091 | 0.000 | 0.192 | 0.285 |
| (0.333, 0.167, 0.5) | −0.522 | −0.387 | −0.346 | −0.231 | −0.099 | −0.041 | 0.000 | 0.075 |
| (0.389, 0.278, 0.5) | −0.594 | −0.500 | −0.280 | −0.209 | −0.076 | −0.049 | 0.000 | 0.126 |
| (−0.444, 0.056, 0) | −0.581 | −0.476 | −0.357 | −0.318 | 0.001 | 0.062 | 0.144 | 0.296 |
| (−0.333, 0.056, 0) | −0.418 | −0.364 | −0.238 | −0.222 | −0.103 | −0.001 | 0.074 | 0.231 |
| (−0.278, 0.111, 0) | −0.354 | −0.323 | −0.263 | −0.179 | −0.128 | −0.001 | 0.043 | 0.122 |
| (0.5, 0.167, 0) | −0.605 | −0.515 | −0.426 | −0.261 | 0.001 | 0.084 | 0.105 | 0.258 |
| (0.444, 0, 0.25) | −0.621 | −0.530 | −0.367 | −0.303 | −0.001 | 0.058 | 0.170 | 0.272 |
| (0.5, 0.056, 0.25) | −0.700 | −0.544 | −0.399 | −0.307 | 0.001 | 0.093 | 0.156 | 0.249 |
| (0.222, 0.167, 0.25) | −0.429 | −0.381 | −0.349 | −0.224 | −0.094 | −0.001 | 0.049 | 0.135 |
| (0.5, 0.167, 0.25) | −0.670 | −0.493 | −0.411 | −0.270 | −0.001 | 0.071 | 0.131 | 0.238 |
| (0.5, 0.278, 0.25) | −0.602 | −0.484 | −0.428 | −0.271 | 0.001 | 0.057 | 0.177 | 0.234 |
| (−0.333, 0.278, 0.25) | −0.399 | −0.380 | −0.255 | −0.205 | −0.073 | 0.001 | 0.101 | 0.180 |
| (0.056, 0, 0.5) | −0.011 | 0.001 | 0.056 | 0.087 | 0.191 | 0.407 | 0.420 | 0.575 |
| (0.111, 0.111, 0.5) | −0.178 | −0.079 | −0.001 | 0.049 | 0.146 | 0.250 | 0.327 | 0.361 |
| (0.5, 0.222, 0.5) | −0.675 | −0.481 | −0.387 | −0.285 | 0.001 | 0.046 | 0.190 | 0.226 |
| (−0.111, 0.056, 0) | −0.080 | −0.070 | −0.002 | 0.041 | 0.131 | 0.303 | 0.324 | 0.461 |
| (0.389, 0, 0.25) | −0.479 | −0.395 | −0.346 | −0.274 | −0.002 | 0.038 | 0.099 | 0.229 |
| (−0.389, 0.167, 0.25) | −0.483 | −0.400 | −0.331 | −0.166 | −0.074 | 0.002 | 0.194 | 0.263 |
| (0.389, 0.389, 0.25) | −0.606 | −0.508 | −0.303 | −0.188 | −0.114 | −0.036 | 0.002 | 0.169 |
| (0.389, 0.444, 0.25) | −0.577 | −0.536 | −0.327 | −0.165 | −0.157 | −0.002 | 0.038 | 0.199 |
| (−0.444, 0.222, 0.5) | −0.612 | −0.351 | −0.339 | −0.310 | −0.021 | −0.002 | 0.238 | 0.308 |
| (0.222, 0.333, 0.5) | −0.402 | −0.352 | −0.330 | −0.218 | −0.085 | 0.002 | 0.088 | 0.258 |
| (0.333, 0, 0) | −0.454 | −0.411 | −0.302 | −0.181 | −0.074 | 0.003 | 0.096 | 0.223 |
| (0.5, 0.111, 0) | −0.680 | −0.516 | −0.418 | −0.267 | 0.003 | 0.057 | 0.137 | 0.256 |
| (0.167, 0.333, 0) | −0.354 | −0.341 | −0.246 | −0.083 | 0.003 | 0.147 | 0.238 | 0.399 |
| (0.333, 0, 0.25) | −0.456 | −0.392 | −0.293 | −0.203 | −0.026 | 0.003 | 0.086 | 0.152 |
| (−0.111, 0.056, 0.25) | −0.084 | −0.053 | −0.003 | 0.022 | 0.144 | 0.281 | 0.316 | 0.470 |
| (0.389, 0.222, 0.25) | −0.604 | −0.501 | −0.314 | −0.149 | −0.093 | −0.072 | 0.003 | 0.134 |
| (0.167, −0.222, 0.25) | −0.303 | −0.288 | −0.156 | −0.141 | −0.003 | 0.114 | 0.240 | 0.340 |
| (−0.222, 0.111, 0.5) | −0.387 | −0.242 | −0.173 | −0.051 | −0.046 | 0.003 | 0.054 | 0.280 |
| (0.167, 0.278, 0.5) | −0.389 | −0.286 | −0.194 | −0.166 | −0.003 | 0.091 | 0.241 | 0.287 |
| (0.222, 0.389, 0.5) | −0.380 | −0.379 | −0.350 | −0.234 | −0.051 | 0.003 | 0.109 | 0.296 |
| (0, 0.444, 0.5) | −0.094 | −0.040 | 0.003 | 0.192 | 0.240 | 0.515 | 0.685 | 0.847 |
| (0.167, 0.389, 0) | −0.356 | −0.320 | −0.260 | −0.042 | −0.004 | 0.218 | 0.295 | 0.364 |
| (0.389, 0.278, 0.25) | −0.594 | −0.509 | −0.260 | −0.218 | −0.077 | −0.046 | −0.004 | 0.104 |
| (−0.111, 0.056, 0.5) | −0.083 | −0.039 | −0.004 | 0.008 | 0.147 | 0.280 | 0.292 | 0.494 |
| (0.278, 0.167, 0) | −0.443 | −0.413 | −0.355 | −0.234 | −0.130 | −0.045 | −0.005 | 0.159 |
| (0.111, 0, 0.25) | −0.133 | −0.077 | −0.005 | 0.052 | 0.138 | 0.285 | 0.324 | 0.446 |
| (−0.389, 0.222, 0.25) | −0.486 | −0.427 | −0.327 | −0.167 | −0.050 | 0.005 | 0.160 | 0.253 |
| (0.222, −0.444, 0.25) | −0.407 | −0.364 | −0.286 | −0.221 | −0.113 | −0.070 | 0.005 | 0.256 |
| (0, −0.111, 0.25) | −0.137 | 0.005 | 0.152 | 0.215 | 0.296 | 0.396 | 0.494 | 0.580 |
| (0.167, 0.056, 0.5) | −0.316 | −0.262 | −0.188 | −0.097 | −0.005 | 0.128 | 0.216 | 0.297 |
| (0.056, 0.222, 0.5) | −0.083 | −0.005 | 0.092 | 0.140 | 0.305 | 0.415 | 0.446 | 0.588 |
| (0, 0.278, 0.5) | −0.067 | 0.005 | 0.104 | 0.187 | 0.353 | 0.468 | 0.560 | 0.710 |
| (0.5, 0, 0.25) | −0.685 | −0.597 | −0.359 | −0.341 | 0.006 | 0.104 | 0.161 | 0.266 |
| (0.333, 0.056, 0.25) | −0.500 | −0.370 | −0.345 | −0.216 | −0.007 | 0.006 | 0.044 | 0.108 |
| (0, 0.111, 0.25) | −0.117 | 0.006 | 0.088 | 0.261 | 0.303 | 0.401 | 0.472 | 0.624 |
| (0.444, 0.167, 0.25) | −0.614 | −0.567 | −0.428 | −0.204 | −0.028 | −0.006 | 0.137 | 0.184 |
| (0.167, −0.389, 0.25) | −0.336 | −0.286 | −0.253 | −0.173 | 0.006 | 0.058 | 0.154 | 0.325 |
| (0.111, −0.222, 0.25) | −0.197 | −0.062 | 0.006 | 0.098 | 0.114 | 0.217 | 0.338 | 0.399 |
| (0.111, 0.111, 0.25) | −0.161 | −0.092 | −0.007 | 0.027 | 0.164 | 0.215 | 0.366 | 0.373 |
| (0.5, 0.111, 0.25) | −0.713 | −0.499 | −0.427 | −0.268 | −0.007 | 0.072 | 0.141 | 0.238 |
| (0.056, 0.389, 0.25) | −0.145 | −0.085 | 0.007 | 0.121 | 0.237 | 0.471 | 0.634 | 0.668 |
| (0.111, 0.444, 0.25) | −0.262 | −0.194 | −0.096 | −0.007 | 0.123 | 0.407 | 0.523 | 0.556 |
| (0.056, −0.278, 0.25) | −0.109 | 0.007 | 0.098 | 0.163 | 0.315 | 0.398 | 0.424 | 0.596 |
| (0.5, 0, 0.5) | −0.666 | −0.662 | −0.344 | −0.341 | −0.007 | 0.114 | 0.162 | 0.264 |
| (0.167, 0.167, 0.5) | −0.321 | −0.306 | −0.202 | −0.181 | 0.007 | 0.060 | 0.180 | 0.222 |
| (0.167, 0.222, 0.5) | −0.370 | −0.286 | −0.211 | −0.173 | −0.007 | 0.067 | 0.196 | 0.242 |
| (0.111, 0.389, 0.5) | −0.242 | −0.197 | −0.133 | −0.007 | 0.143 | 0.395 | 0.470 | 0.535 |
| (0.111, 0.111, 0) | −0.191 | −0.061 | −0.008 | 0.062 | 0.154 | 0.185 | 0.377 | 0.407 |
| (0, 0.444, 0) | −0.140 | −0.008 | 0.074 | 0.138 | 0.258 | 0.504 | 0.660 | 0.846 |
| (−0.222, 0.167, 0.25) | −0.396 | −0.284 | −0.204 | −0.090 | −0.019 | 0.008 | 0.150 | 0.179 |
| (0.167, 0.333, 0.25) | −0.385 | −0.309 | −0.252 | −0.081 | 0.008 | 0.149 | 0.241 | 0.366 |
| (0, 0.5, 0.25) | −0.134 | −0.008 | 0.117 | 0.124 | 0.188 | 0.521 | 0.673 | 0.843 |
| (0, 0, 0.5) | 0.008 | 0.034 | 0.068 | 0.113 | 0.162 | 0.445 | 0.458 | 0.615 |
| (0, 0.167, 0.5) | −0.089 | 0.008 | 0.121 | 0.250 | 0.302 | 0.440 | 0.546 | 0.591 |
| (0, 0.389, 0.5) | −0.097 | −0.047 | 0.008 | 0.185 | 0.350 | 0.468 | 0.660 | 0.799 |
| (−0.389, 0.167, 0) | −0.480 | −0.452 | −0.331 | −0.167 | −0.048 | −0.009 | 0.194 | 0.259 |
| (0.056, −0.167, 0.25) | −0.154 | 0.009 | 0.131 | 0.209 | 0.261 | 0.383 | 0.445 | 0.506 |
| (0.333, 0.167, 0) | −0.530 | −0.461 | −0.308 | −0.194 | −0.096 | −0.054 | −0.010 | 0.131 |
| (−0.111, 0, 0.25) | −0.108 | −0.083 | −0.010 | 0.039 | 0.170 | 0.284 | 0.313 | 0.425 |
| (−0.333, 0.222, 0.25) | −0.367 | −0.347 | −0.301 | −0.171 | −0.110 | −0.010 | 0.098 | 0.160 |
| (0.222, 0.389, 0.25) | −0.404 | −0.351 | −0.347 | −0.178 | −0.056 | −0.010 | 0.107 | 0.252 |
| (0.278, 0.167, 0.5) | −0.467 | −0.400 | −0.295 | −0.222 | −0.142 | −0.093 | 0.010 | 0.103 |
| (0.056, 0.056, 0) | −0.122 | 0.011 | 0.090 | 0.180 | 0.229 | 0.394 | 0.415 | 0.541 |
| (−0.222, 0.056, 0) | −0.346 | −0.325 | −0.208 | −0.120 | −0.011 | 0.033 | 0.132 | 0.202 |
| (0.111, 0.222, 0) | −0.158 | −0.145 | −0.039 | 0.011 | 0.145 | 0.216 | 0.341 | 0.453 |
| (0.389, 0.222, 0) | −0.600 | −0.530 | −0.273 | −0.185 | −0.120 | −0.043 | −0.011 | 0.161 |
| (0.111, 0.389, 0) | −0.258 | −0.172 | −0.111 | 0.011 | 0.112 | 0.386 | 0.486 | 0.541 |
| (0, 0, 0.25) | 0.011 | 0.059 | 0.071 | 0.115 | 0.153 | 0.401 | 0.468 | 0.627 |
| (−0.056, 0, 0.25) | −0.011 | 0.035 | 0.062 | 0.082 | 0.177 | 0.377 | 0.435 | 0.565 |
| (0.056, 0.111, 0.25) | −0.127 | −0.011 | 0.087 | 0.222 | 0.261 | 0.409 | 0.455 | 0.507 |
| (0, 0.333, 0.5) | −0.098 | −0.011 | 0.045 | 0.192 | 0.406 | 0.433 | 0.599 | 0.754 |
| (0.278, 0.333, 0.5) | −0.409 | −0.380 | −0.317 | −0.236 | −0.148 | −0.108 | −0.011 | 0.172 |
| (0.111, 0.056, 0) | −0.211 | −0.067 | 0.012 | 0.052 | 0.149 | 0.241 | 0.372 | 0.405 |
| (0.333, 0.056, 0) | −0.489 | −0.434 | −0.362 | −0.169 | −0.061 | −0.012 | 0.124 | 0.149 |
| (0.5, 0.056, 0) | −0.706 | −0.542 | −0.397 | −0.308 | 0.012 | 0.077 | 0.155 | 0.258 |
| (0.111, 0.056, 0.25) | −0.182 | −0.091 | −0.012 | 0.064 | 0.133 | 0.281 | 0.338 | 0.407 |
| (0.056, 0.444, 0.5) | −0.127 | −0.106 | 0.012 | 0.119 | 0.186 | 0.489 | 0.637 | 0.760 |
| (0.056, 0.056, 0.25) | −0.115 | −0.013 | 0.059 | 0.193 | 0.265 | 0.359 | 0.435 | 0.561 |
| (0.389, 0.111, 0.25) | −0.573 | −0.426 | −0.401 | −0.209 | −0.061 | −0.013 | 0.096 | 0.169 |
| (0.167, −0.444, 0.25) | −0.360 | −0.287 | −0.226 | −0.182 | 0.013 | 0.091 | 0.203 | 0.343 |
| (0.444, 0.056, 0) | −0.616 | −0.565 | −0.413 | −0.265 | −0.014 | 0.042 | 0.190 | 0.214 |
| (0.111, 0.167, 0) | −0.168 | −0.101 | −0.014 | 0.066 | 0.111 | 0.197 | 0.350 | 0.425 |
| (0.278, 0.167, 0.25) | −0.490 | −0.409 | −0.332 | −0.200 | −0.085 | −0.045 | −0.014 | 0.055 |
| (−0.444, 0.389, 0.25) | −0.578 | −0.501 | −0.332 | −0.303 | −0.014 | 0.056 | 0.148 | 0.306 |
| (0.333, 0.5, 0.25) | −0.489 | −0.472 | −0.348 | −0.230 | −0.082 | −0.066 | 0.014 | 0.153 |
| (0, −0.056, 0.25) | −0.049 | 0.014 | 0.101 | 0.143 | 0.237 | 0.396 | 0.476 | 0.603 |
| (0.056, 0.222, 0) | −0.112 | −0.015 | 0.101 | 0.181 | 0.296 | 0.397 | 0.463 | 0.573 |
| (0.222, 0.222, 0) | −0.408 | −0.362 | −0.242 | −0.220 | −0.173 | −0.053 | 0.015 | 0.268 |
| (0.5, 0.222, 0) | −0.549 | −0.522 | −0.425 | −0.288 | 0.015 | 0.072 | 0.160 | 0.239 |
| (0.444, 0.278, 0) | −0.610 | −0.567 | −0.363 | −0.282 | −0.015 | 0.096 | 0.108 | 0.131 |
| (0, 0.056, 0.25) | −0.065 | 0.015 | 0.069 | 0.169 | 0.272 | 0.383 | 0.457 | 0.638 |
| (0.278, 0.056, 0.25) | −0.529 | −0.457 | −0.355 | −0.148 | −0.039 | −0.015 | 0.054 | 0.139 |
| (0.278, 0.389, 0.25) | −0.404 | −0.378 | −0.315 | −0.233 | −0.160 | −0.085 | −0.015 | 0.153 |
| (0.111, −0.333, 0.25) | −0.181 | −0.121 | −0.034 | 0.015 | 0.171 | 0.211 | 0.325 | 0.418 |
| (0, −0.278, 0.25) | −0.083 | 0.015 | 0.087 | 0.212 | 0.399 | 0.457 | 0.492 | 0.743 |
| (0.111, −0.167, 0.25) | −0.208 | −0.069 | −0.015 | 0.094 | 0.161 | 0.230 | 0.346 | 0.399 |
| (0.056, −0.111, 0.25) | −0.115 | −0.015 | 0.106 | 0.157 | 0.262 | 0.367 | 0.430 | 0.529 |
| (0.056, 0.333, 0) | −0.118 | −0.092 | 0.016 | 0.127 | 0.319 | 0.456 | 0.525 | 0.643 |
| (0.056, 0, 0.25) | −0.024 | 0.016 | 0.064 | 0.097 | 0.193 | 0.365 | 0.435 | 0.610 |
| (0.278, 0.111, 0.25) | −0.521 | −0.463 | −0.375 | −0.171 | −0.056 | −0.016 | 0.042 | 0.062 |
| (0.333, 0.111, 0.25) | −0.526 | −0.390 | −0.312 | −0.240 | −0.036 | −0.016 | 0.032 | 0.059 |
| (0.389, 0.333, 0.25) | −0.619 | −0.487 | −0.281 | −0.214 | −0.077 | −0.039 | −0.016 | 0.126 |
| (0.111, −0.278, 0.25) | −0.180 | −0.087 | 0.016 | 0.039 | 0.135 | 0.209 | 0.329 | 0.386 |
| (0.222, 0.111, 0.5) | −0.505 | −0.438 | −0.361 | −0.123 | −0.105 | −0.016 | 0.111 | 0.164 |

For the density VASP printed:

```
       N       E                     dE             d eps       ncg     rms          rms(c)
DAV:   1    -0.224612391232E+04   -0.22461E+04   -0.14577E+04 20388   0.216E+02    0.269E+02
DAV:   2    -0.711733504412E+04   -0.48712E+04   -0.14880E+05 21466   0.477E+02    0.475E+02
DAV:   3    -0.169266701406E+04    0.54247E+04   -0.85607E+03 18288   0.263E+02    0.241E+02
DAV:   4    -0.366657383874E+03    0.13260E+04   -0.14430E+04 21424   0.116E+02    0.494E+02
DAV:   5    -0.576049517301E+03   -0.20939E+03   -0.23111E+03 15392   0.104E+02    0.164E+02
DAV:   6    -0.437858623781E+03    0.13819E+03   -0.42729E+02 18672   0.355E+01    0.109E+02
DAV:   7    -0.440113364637E+03   -0.22547E+01   -0.25382E+02 16240   0.220E+01    0.100E+02
DAV:   8    -0.421223168577E+03    0.18890E+02   -0.79247E+01 16136   0.125E+01    0.943E+01
DAV:   9    -0.423117362301E+03   -0.18942E+01   -0.74018E+00 16904   0.459E+00    0.955E+01
DAV:  10    -0.421283461070E+03    0.18339E+01   -0.74221E-01 16232   0.170E+00    0.941E+01
DAV:  11    -0.384453776276E+03    0.36830E+02   -0.16820E+01 15600   0.870E+00    0.769E+01
DAV:  12    -0.366971029909E+03    0.17483E+02   -0.12984E+01 17280   0.580E+00    0.609E+01
DAV:  13    -0.362249999021E+03    0.47210E+01   -0.26623E+00 16784   0.287E+00    0.570E+01
DAV:  14    -0.357252843200E+03    0.49972E+01   -0.35112E+00 16392   0.275E+00    0.474E+01
DAV:  15    -0.355719749922E+03    0.15331E+01   -0.98782E-01 16960   0.196E+00    0.462E+01
DAV:  16    -0.354519084084E+03    0.12007E+01   -0.11219E+00 16080   0.182E+00    0.413E+01
DAV:  17    -0.355887192430E+03   -0.13681E+01   -0.20293E+00 15158   0.202E+00    0.444E+01
DAV:  18    -0.354572951495E+03    0.13142E+01   -0.22006E+01 16210   0.603E+00    0.357E+01
DAV:  19    -0.354498714506E+03    0.74237E-01   -0.26902E+00 15994   0.295E+00    0.394E+01
DAV:  20    -0.355181698576E+03   -0.68298E+00   -0.47960E-01 15576   0.828E-01    0.404E+01
DAV:  21    -0.355515318464E+03   -0.33362E+00   -0.26837E-01 16530   0.810E-01    0.396E+01
DAV:  22    -0.355003776029E+03    0.51154E+00   -0.11657E-01 14552   0.544E-01    0.390E+01
DAV:  23    -0.354470211141E+03    0.53356E+00   -0.27067E-01 15184   0.593E-01    0.378E+01
DAV:  24    -0.353400462614E+03    0.10697E+01   -0.19685E+00 16168   0.142E+00    0.336E+01
DAV:  25    -0.353551899545E+03   -0.15144E+00   -0.10710E-01 14904   0.818E-01    0.330E+01
DAV:  26    -0.353580298584E+03   -0.28399E-01   -0.27155E-02 15784   0.335E-01    0.324E+01
DAV:  27    -0.353584322666E+03   -0.40241E-02   -0.95273E-03 15824   0.227E-01    0.324E+01
DAV:  28    -0.353606266110E+03   -0.21943E-01   -0.13109E-02 15432   0.311E-01    0.324E+01
DAV:  29    -0.353666972817E+03   -0.60707E-01   -0.37778E-02 14536   0.458E-01    0.322E+01
DAV:  30    -0.353478991791E+03    0.18798E+00   -0.10199E-01 13928   0.543E-01    0.321E+01
DAV:  31    -0.353324312489E+03    0.15468E+00   -0.42451E-01 14760   0.152E+00    0.325E+01
DAV:  32    -0.353207667129E+03    0.11665E+00   -0.36286E-01 15448   0.109E+00    0.324E+01
DAV:  33    -0.353196427340E+03    0.11240E-01   -0.33951E-02 15912   0.442E-01    0.314E+01
DAV:  34    -0.353157755814E+03    0.38672E-01   -0.27606E-02 15040   0.468E-01    0.307E+01
DAV:  35    -0.353160717678E+03   -0.29619E-02   -0.45387E-02 15024   0.443E-01    0.301E+01
DAV:  36    -0.353132465675E+03    0.28252E-01   -0.43191E-02 15432   0.355E-01    0.298E+01
DAV:  37    -0.353134207070E+03   -0.17414E-02   -0.58552E-02 15216   0.325E-01    0.297E+01
DAV:  38    -0.353131313075E+03    0.28940E-02   -0.39138E-03 15024   0.156E-01    0.294E+01
DAV:  39    -0.353131783175E+03   -0.47010E-03   -0.39403E-04 12000   0.465E-02    0.295E+01
DAV:  40    -0.353111125062E+03    0.20658E-01   -0.17800E-02 14008   0.307E-01    0.278E+01
DAV:  41    -0.353093971473E+03    0.17154E-01   -0.20211E-02 14592   0.336E-01    0.264E+01
DAV:  42    -0.353091161037E+03    0.28104E-02   -0.63099E-03 16264   0.140E-01    0.261E+01
DAV:  43    -0.353088886888E+03    0.22741E-02   -0.33006E-03 14592   0.923E-02    0.258E+01
DAV:  44    -0.353115944237E+03   -0.27057E-01   -0.14944E-01 15768   0.502E-01    0.236E+01
DAV:  45    -0.353170670017E+03   -0.54726E-01   -0.11040E-01 15704   0.509E-01    0.218E+01
DAV:  46    -0.353169766129E+03    0.90389E-03   -0.83072E-03 16072   0.220E-01    0.213E+01
DAV:  47    -0.353227779511E+03   -0.58013E-01   -0.29980E-01 14224   0.147E+00    0.140E+01
DAV:  48    -0.353219231428E+03    0.85481E-02   -0.25380E-02 15224   0.393E-01    0.133E+01
DAV:  49    -0.353214325781E+03    0.49056E-02   -0.11644E-03 17472   0.806E-02    0.135E+01
DAV:  50    -0.353215455091E+03   -0.11293E-02   -0.17466E-04 12080   0.423E-02    0.136E+01
DAV:  51    -0.353163119694E+03    0.52335E-01   -0.22554E-02 14984   0.315E-01    0.136E+01
DAV:  52    -0.353108486586E+03    0.54633E-01   -0.16686E-01 15272   0.831E-01    0.141E+01
DAV:  53    -0.353069171801E+03    0.39315E-01   -0.39687E-02 15840   0.426E-01    0.130E+01
DAV:  54    -0.353074462443E+03   -0.52906E-02   -0.75892E-03 15240   0.253E-01    0.136E+01
DAV:  55    -0.353075820026E+03   -0.13576E-02   -0.31997E-03 15464   0.150E-01    0.132E+01
DAV:  56    -0.353074598427E+03    0.12216E-02   -0.16148E-03 15392   0.117E-01    0.125E+01
DAV:  57    -0.353066872079E+03    0.77263E-02   -0.56930E-03 15096   0.273E-01    0.107E+01
DAV:  58    -0.353042114818E+03    0.24757E-01   -0.17776E-02 14928   0.301E-01    0.970E+00
DAV:  59    -0.353028590584E+03    0.13524E-01   -0.10976E-02 16240   0.260E-01    0.827E+00
DAV:  60    -0.353026120597E+03    0.24700E-02   -0.28436E-03 17264   0.145E-01    0.766E+00
DAV:  61    -0.353024299789E+03    0.18208E-02   -0.10348E-03 15136   0.104E-01    0.682E+00
DAV:  62    -0.353007540571E+03    0.16759E-01   -0.10643E-01 15288   0.910E-01    0.195E+00
DAV:  63    -0.353008284518E+03   -0.74395E-03   -0.14654E-02 15880   0.317E-01    0.174E+00
DAV:  64    -0.353008634086E+03   -0.34957E-03   -0.51781E-03 15456   0.212E-01    0.164E+00
DAV:  65    -0.353009874044E+03   -0.12400E-02   -0.38178E-03 15720   0.165E-01    0.163E+00
DAV:  66    -0.353009276237E+03    0.59781E-03   -0.59931E-04 14528   0.650E-02    0.129E+00
DAV:  67    -0.353007754663E+03    0.15216E-02   -0.83119E-03 14896   0.233E-01    0.355E-01
DAV:  68    -0.353007913739E+03   -0.15908E-03   -0.94809E-04 15472   0.826E-02    0.276E-01
DAV:  69    -0.353007890383E+03    0.23356E-04   -0.77399E-05 10224   0.302E-02    0.331E-01
DAV:  70    -0.353007894419E+03   -0.40355E-05   -0.11059E-04  9560   0.406E-02    0.476E-01
DAV:  71    -0.353007910467E+03   -0.16048E-04   -0.53982E-05  7584   0.276E-02    0.465E-01
DAV:  72    -0.353007886518E+03    0.23949E-04   -0.65787E-05  9394   0.228E-02    0.450E-01
DAV:  73    -0.353007881133E+03    0.53857E-05   -0.47959E-05  8052   0.272E-02    0.293E-01
DAV:  74    -0.353007880334E+03    0.79826E-06   -0.51252E-05  7636   0.226E-02    0.119E-01
DAV:  75    -0.353007883254E+03   -0.29195E-05   -0.11316E-05  6746   0.966E-03
   1 F= -.35300788E+03 E0= -.35295345E+03  d E =-.108868E+00
```

### The Fermi surface

Counting the electrons on the fine mesh at 300 K puts the Fermi level −2 meV from VASP's. The sheets are:

| Band | Share of the zone filled | States per eV and cell | Speed (10⁶ m/s) | Width (eV) |
| --- | --- | --- | --- | --- |
| 89 | 0.989 | 0.575 | 0.19 | 0.76 |
| 90 | 0.929 | 2.31 | 0.16 | 0.72 |
| 91 | 0.829 | 2.13 | 0.22 | 0.62 |
| 92 | 0.754 | 1.66 | 0.27 | 0.61 |
| 93 | 0.587 | 5.04 | 0.19 | 0.62 |
| 94 | 0.315 | 6.42 | 0.16 | 0.64 |
| 95 | 0.092 | 2.78 | 0.17 | 0.76 |
| 96 | 0.005 | 0.346 | 0.19 | 0.82 |

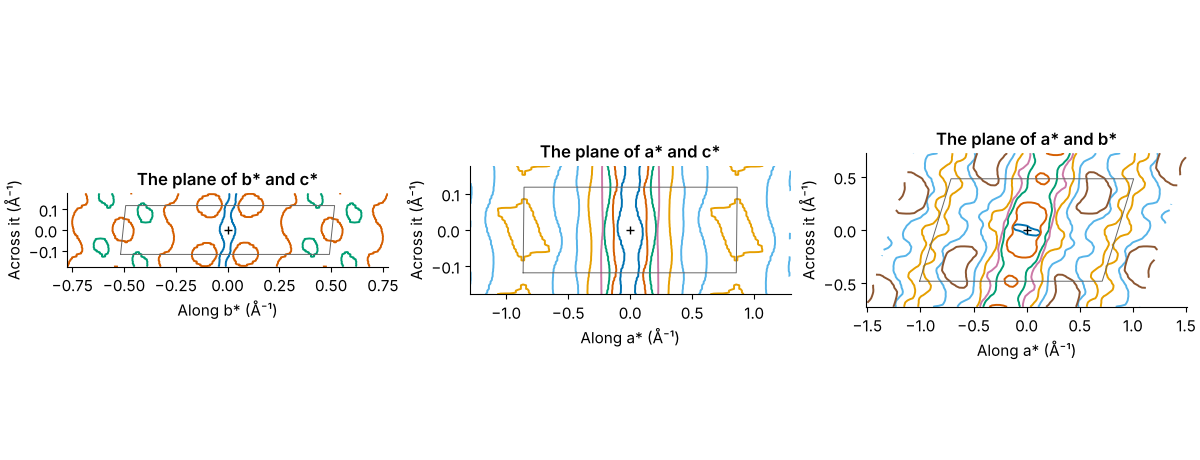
The Fermi surface of Sr3Y13Al4 (F1), cut by three planes through Γ, which the cross marks. The grey outline is one cell of the reciprocal lattice, whose a*, b* and c* lie along the Cartesian directions (−0.29, −0.96, −0.03), (−0.99, 0.00, −0.10) and (0.00, 0.00, −1.00). A long, thin plane is stretched, so its two axes have different scales. Colours tell the bands apart.

### Conduction

With one time τ between collisions, σ/τ = e² ∑ vv (−∂f/∂E) over a unit volume. At 300 K, in 10¹⁹ S/(m s), it is:

```
    4.265     0.000    -0.001
    0.000    11.234     0.000
   -0.001     0.000     3.242
```

Each principal value gives a plasma energy ħ√(σ/τε₀). With one free path λ instead, σ/λ is the same sum with each term over its speed. In 10¹⁴ S/m² it is:

```
    2.282     0.000     0.004
    0.000     4.949     0.000
    0.004     0.000     1.815
```

8 bands cross the Fermi level, with 1.1 states per eV and atom and a root mean square speed of 0.19×10⁶ m/s. The unscreened plasma energies along the principal axes are 1.3, 1.4 and 2.3 eV. The product of the resistivity and the free path is 33×10⁻¹⁶ Ω m², the inverse of the mean σ/λ, which is for grains side by side.

| T (K) | Fermi level (meV) | States per eV and atom | σ/τ (S/(m s)) | σ/τ on the coarser mesh | S (μV/K) | S on the coarser mesh |
| --- | --- | --- | --- | --- | --- | --- |
| 300 | −2 | 1.06 | 6.25×10¹⁹ | 4.31×10¹⁹ | +2.8 | +0.1 |
| 600 | 0 | 1.03 | 6.15×10¹⁹ | 4.24×10¹⁹ | −4.5 | −6.0 |
| 900 | +2 | 1.00 | 6.07×10¹⁹ | 4.23×10¹⁹ | −5.8 | −6.7 |

### Limits

The cell has an odd number of electrons, so without spin polarisation it must come out as a metal. A doubled cell or magnetic order may open a gap, and this calculation tried neither. With the bands that adjoin them, those at the Fermi level span at least 2.4 eV. A large cell folds its bands, so one band's width doesn't show that the electrons are localised. Two bands touch within 0.1 eV of the Fermi level. The Fourier series rounds that crossing, which tends to make the density of states too high and the speeds too low. A mesh twice as coarse, on the same density, changes the mean σ/τ by 31%, and a Fourier series smooths the places where bands cross. Spin–orbit coupling is left out. The time between collisions wasn't calculated, since that needs the coupling to phonons, so no resistivity is predicted. One time for all carriers often gives a metal's Seebeck coefficient the wrong sign.
